# The search for the structures of SrNb5Pt3

SrNb5Pt3 is treated as an alloy, with no charges. A search relaxed 34785 starts, in cells of up to 63 atoms, and found 3658 distinct states, numbered from the lowest. These energies come from a learned interatomic potential, not from DFT, and are for static structures at zero pressure. They are in meV per atom above the lowest state. A structure is given by its space group, its conventional cell in Å and degrees, and one atom of each site, with its Wyckoff position and fractional coordinates. Wave vectors and meshes refer to the primitive cell that was calculated, which isn't always the one printed. An atom's neighbours are those within 1.2 times the distance of its nearest, with each distance scaled by the two atoms' covalent radii, and any within the sum of those radii.

## The course of the search

Of the states, 11 lie within 5 meV/atom of the lowest, 23 within 10, 140 within 25, 451 within 50 and 1491 within 100. After the first search, 3 more lineages each began from starts of their own, and then all were merged. Before the merger the first search ended at +1.8 meV/atom, and the others at +63.8, +63.8 and +20.8. No start reached the lowest state directly: it came from changing or reordering another, so a lower state may well exist. Within 50 meV/atom of it, starts reached 445 states, 253 of them only once and 38 twice. By the Chao1 estimate about 817 more in that range were missed.

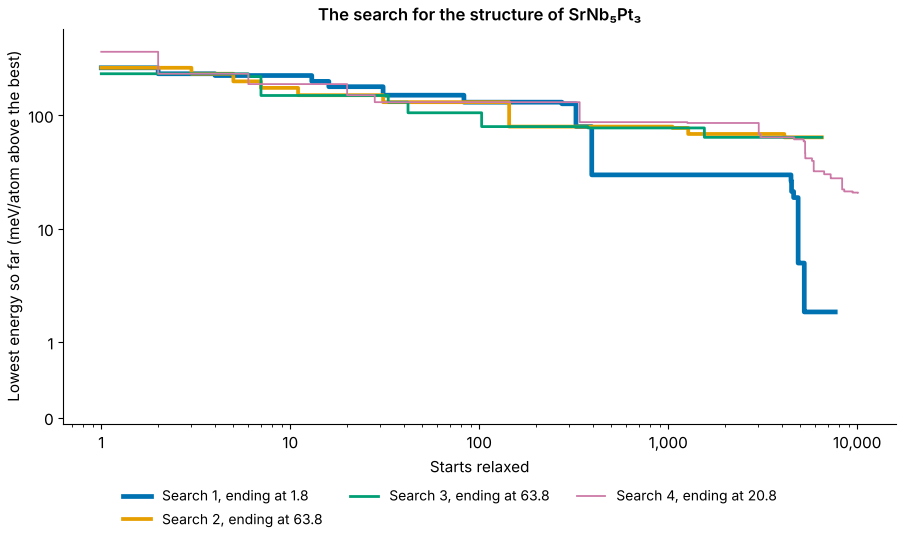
The lowest energy against the number of starts in 4 independent searches, which ended at 1.8, 63.8, 63.8 and 20.8 meV/atom above the lowest state. They were then merged, and 3,960 more starts, not shown, found nothing lower. The energy axis is linear up to 1 meV/atom and logarithmic above.

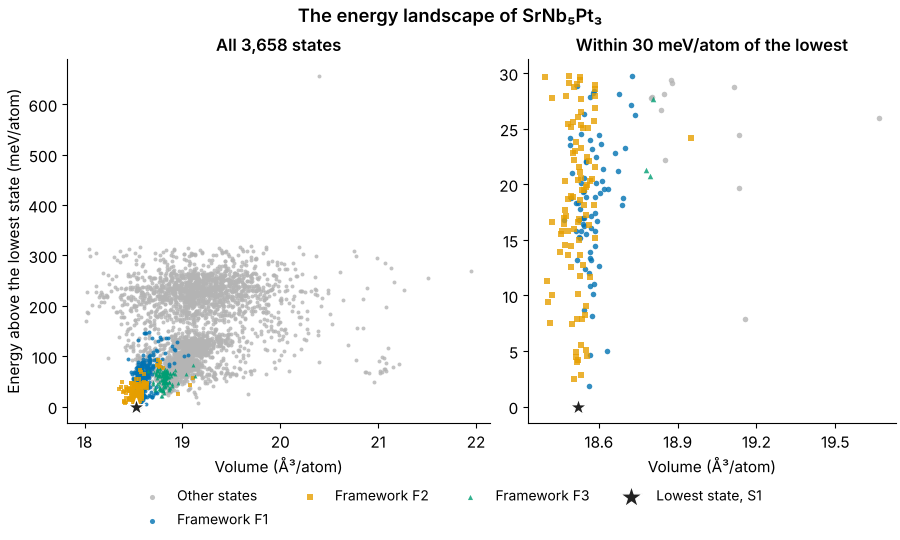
The energy and volume of the 3,658 states that the search relaxed fully, of which 181 lie within 30 meV/atom of the lowest. The lowest, S1, has space group Pma2 and 18.52 Å³/atom. Only the lower starts were followed to the end, so high states are under-counted. A framework's colour marks any state that loosely matches its geometry, in a cell of any size.

## The low-lying structures

S1, with 36 atoms in the cell that was calculated:
Pma2; a 4.680, b 4.805, c 29.647, α 90.0, β 90.0, γ 90.0
Sr 2c 0.250 0.250 0.321
Sr 2c 0.250 0.250 0.454
Nb 2c 0.250 0.276 0.090
Nb 2c 0.250 0.312 0.992
Nb 2c 0.250 0.756 0.143
Nb 2c 0.250 0.250 0.197
Nb 2c 0.250 0.759 0.840
Nb 2c 0.250 0.250 0.578
Nb 2c 0.250 0.267 0.685
Nb 2c 0.250 0.267 0.788
Nb 2c 0.250 0.277 0.893
Nb 2c 0.250 0.754 0.632
Pt 2c 0.250 0.813 0.039
Pt 2c 0.250 0.750 0.244
Pt 2c 0.250 0.750 0.388
Pt 2c 0.250 0.813 0.944
Pt 2c 0.250 0.750 0.531
Pt 2c 0.250 0.793 0.736
Sr has 14 neighbours at 3.06–3.93 Å; Nb has 10 to 14 neighbours at 2.69–3.68 Å (uncounted ones from 3.08); Pt has 8 to 10 neighbours at 2.69–3.32 Å (uncounted ones from 2.95).
Volume 18.52 Å³/atom. Energy 0.0 meV/atom.

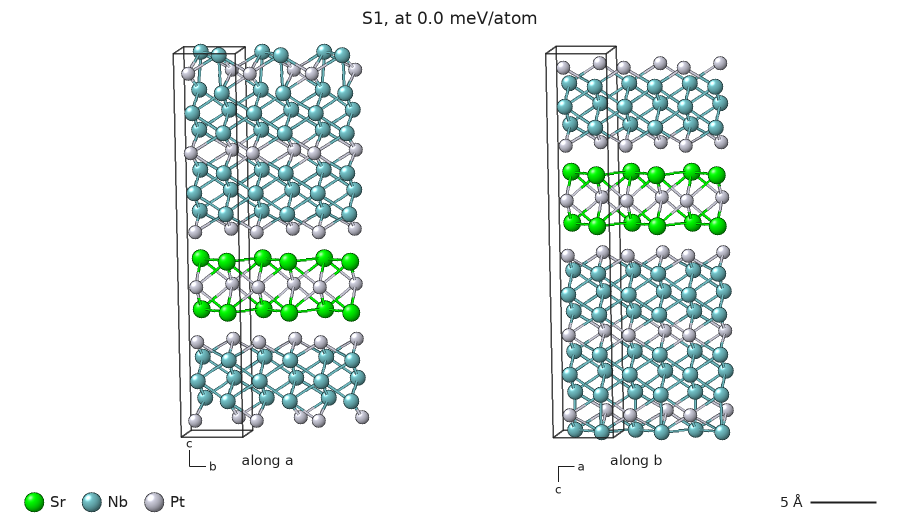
S1, at 0.0 meV/atom, seen along a (left) and along b (right), with its conventional cell outlined.

S2, with 36 atoms in the cell that was calculated:
P1; a 6.407, b 6.699, c 15.743, α 83.9, β 84.2, γ 90.0
Sr 0.774 0.277 0.890
Sr 0.279 0.278 0.890
Sr 0.777 0.777 0.890
Sr 0.275 0.777 0.890
Nb 0.120 0.114 0.542
Nb 0.837 0.336 0.649
Nb 0.224 0.216 0.134
Nb 0.940 0.442 0.236
Nb 0.178 0.167 0.329
Nb 0.607 0.114 0.542
Nb 0.336 0.339 0.653
Nb 0.707 0.216 0.134
Nb 0.655 0.167 0.329
Nb 0.389 0.389 0.440
Nb 0.111 0.615 0.537
Nb 0.838 0.839 0.648
Nb 0.210 0.719 0.125
Nb 0.940 0.939 0.236
Nb 0.151 0.665 0.340
Nb 0.619 0.615 0.537
Nb 0.336 0.834 0.652
Nb 0.726 0.719 0.125
Nb 0.677 0.665 0.340
Nb 0.389 0.891 0.440
Pt 0.062 0.064 0.741
Pt 0.989 0.470 0.038
Pt 0.889 0.360 0.440
Pt 0.566 0.062 0.741
Pt 0.489 0.494 0.038
Pt 0.440 0.477 0.237
Pt 0.058 0.565 0.740
Pt 0.990 0.010 0.038
Pt 0.889 0.920 0.440
Pt 0.570 0.567 0.740
Pt 0.489 0.986 0.038
Pt 0.440 0.904 0.237
Sr has 9 to 12 neighbours at 3.17–3.36 Å (uncounted ones from 3.31); Nb has 9 to 14 neighbours at 2.69–3.71 Å (uncounted ones from 3.08); Pt has 8 to 13 neighbours at 2.69–3.34 Å (uncounted ones from 3.08).
Volume 18.56 Å³/atom. Energy +1.8 meV/atom.

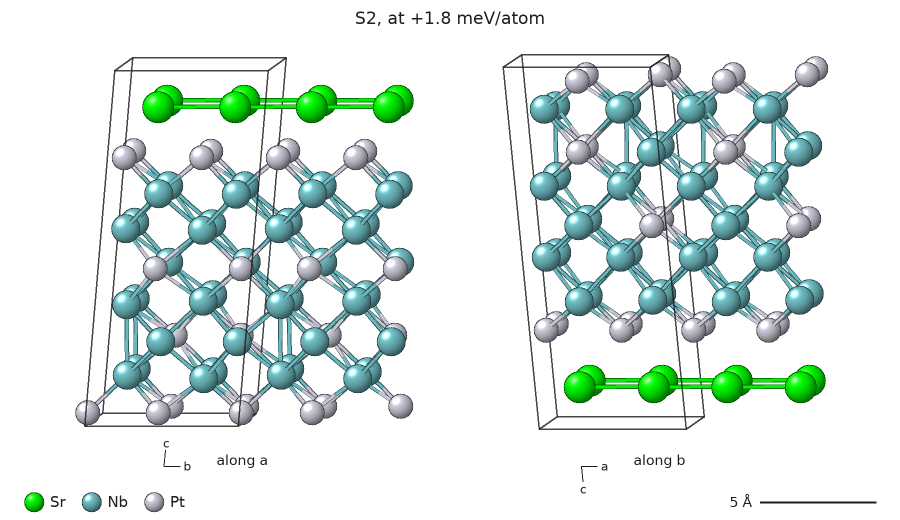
S2, at +1.8 meV/atom, seen along a (left) and along b (right), with its conventional cell outlined.

S3, with 36 atoms in the cell that was calculated:
Pm; a 6.548, b 3.374, c 30.328, α 90.0, β 96.2, γ 90.0
Sr 1a 0.917 0.000 0.327
Sr 1a 0.981 0.000 0.455
Sr 1a 0.415 0.000 0.323
Sr 1a 0.483 0.000 0.459
Nb 1b 0.523 0.500 0.040
Nb 1a 0.799 0.000 0.095
Nb 1a 0.248 0.000 0.990
Nb 1b 0.577 0.500 0.148
Nb 1a 0.856 0.000 0.202
Nb 1b 0.917 0.500 0.829
Nb 1b 0.972 0.500 0.937
Nb 1a 0.043 0.000 0.580
Nb 1a 0.098 0.000 0.689
Nb 1a 0.195 0.000 0.885
Nb 1b 0.820 0.500 0.634
Nb 1a 0.302 0.000 0.095
Nb 1a 0.748 0.000 0.990
Nb 1b 0.077 0.500 0.147
Nb 1a 0.353 0.000 0.202
Nb 1b 0.418 0.500 0.830
Nb 1a 0.543 0.000 0.580
Nb 1a 0.597 0.000 0.689
Nb 1a 0.697 0.000 0.885
Nb 1b 0.320 0.500 0.634
Pt 1b 0.631 0.500 0.248
Pt 1b 0.680 0.500 0.391
Pt 1a 0.147 0.000 0.786
Pt 1b 0.774 0.500 0.533
Pt 1b 0.870 0.500 0.733
Pt 1b 0.024 0.500 0.042
Pt 1b 0.124 0.500 0.249
Pt 1b 0.218 0.500 0.391
Pt 1b 0.471 0.500 0.936
Pt 1a 0.645 0.000 0.786
Pt 1b 0.266 0.500 0.533
Pt 1b 0.370 0.500 0.734
Sr has 12 or 13 neighbours at 3.06–3.85 Å (uncounted ones from 3.63, among them Nb); Nb has 9 to 14 neighbours at 2.69–3.64 Å (uncounted ones from 3.15); Pt has 8 to 12 neighbours at 2.69–3.33 Å (uncounted ones from 3.03).
Volume 18.50 Å³/atom. Energy +2.5 meV/atom.

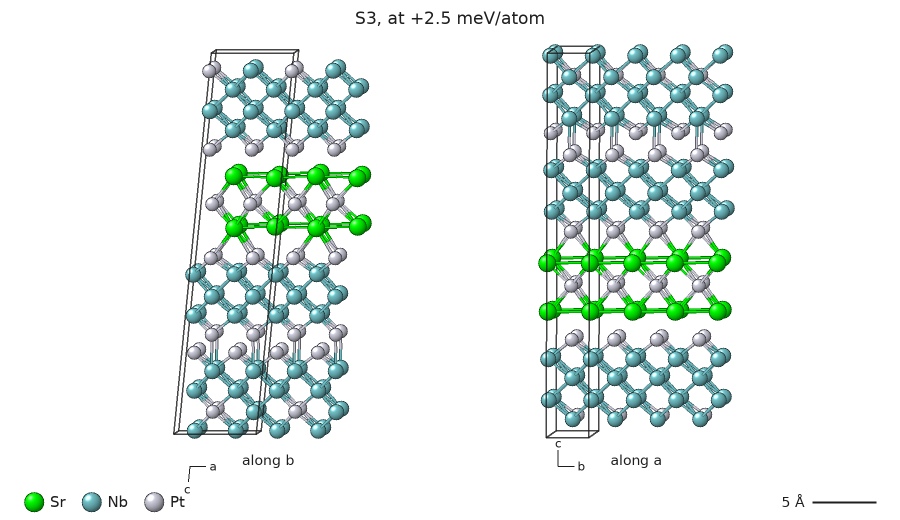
S3, at +2.5 meV/atom, seen along b (left) and along a (right), with its conventional cell outlined.

S4, with 36 atoms in the cell that was calculated:
Pm; a 6.522, b 3.392, c 30.325, α 90.0, β 96.1, γ 90.0
Sr 1b 0.890 0.500 0.784
Sr 1b 0.958 0.500 0.920
Sr 1b 0.392 0.500 0.788
Sr 1b 0.456 0.500 0.916
Nb 1a 0.999 0.000 0.502
Nb 1a 0.501 0.000 0.504
Nb 1b 0.779 0.500 0.557
Nb 1b 0.831 0.500 0.665
Nb 1a 0.392 0.000 0.290
Nb 1a 0.444 0.000 0.397
Nb 1b 0.019 0.500 0.041
Nb 1b 0.073 0.500 0.150
Nb 1b 0.169 0.500 0.346
Nb 1a 0.295 0.000 0.095
Nb 1b 0.224 0.500 0.452
Nb 1a 0.052 0.000 0.608
Nb 1b 0.721 0.500 0.450
Nb 1a 0.554 0.000 0.608
Nb 1b 0.329 0.500 0.662
Nb 1a 0.893 0.000 0.291
Nb 1b 0.519 0.500 0.041
Nb 1b 0.573 0.500 0.150
Nb 1b 0.670 0.500 0.346
Nb 1a 0.796 0.000 0.095
Pt 1a 0.110 0.000 0.709
Pt 1a 0.156 0.000 0.852
Pt 1b 0.276 0.500 0.556
Pt 1b 0.120 0.500 0.247
Pt 1a 0.249 0.000 0.994
Pt 1a 0.345 0.000 0.194
Pt 1a 0.595 0.000 0.709
Pt 1a 0.692 0.000 0.852
Pt 1a 0.947 0.000 0.398
Pt 1b 0.622 0.500 0.247
Pt 1a 0.741 0.000 0.994
Pt 1a 0.845 0.000 0.195
Sr has 9 to 13 neighbours at 3.06–3.86 Å (uncounted ones from 3.32); Nb has 10 to 14 neighbours at 2.69–3.64 Å (uncounted ones from 3.15); Pt has 8 to 12 neighbours at 2.69–3.33 Å (uncounted ones from 3.03).
Volume 18.53 Å³/atom. Energy +2.9 meV/atom.

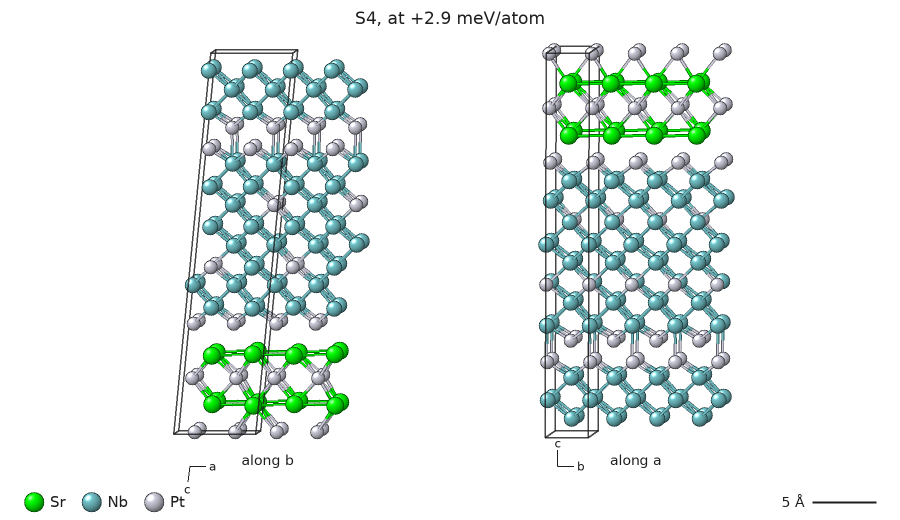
S4, at +2.9 meV/atom, seen along b (left) and along a (right), with its conventional cell outlined.

S5, with 36 atoms in the cell that was calculated:
Pma2; a 4.661, b 4.826, c 29.634, α 90.0, β 90.0, γ 90.0
Sr 2c 0.250 0.238 0.316
Sr 2c 0.250 0.244 0.449
Nb 2c 0.250 0.182 0.098
Nb 2c 0.250 0.222 0.000
Nb 2c 0.250 0.201 0.194
Nb 2c 0.250 0.741 0.946
Nb 2c 0.250 0.248 0.573
Nb 2c 0.250 0.250 0.683
Nb 2c 0.250 0.232 0.791
Nb 2c 0.250 0.232 0.894
Nb 2c 0.250 0.750 0.629
Nb 2c 0.250 0.746 0.738
Pt 2c 0.250 0.685 0.049
Pt 2c 0.250 0.695 0.240
Pt 2c 0.250 0.728 0.383
Pt 2c 0.250 0.679 0.144
Pt 2c 0.250 0.705 0.842
Pt 2c 0.250 0.744 0.527
Sr has 12 or 13 neighbours at 3.05–3.95 Å (uncounted ones from 3.45); Nb has 10 to 14 neighbours at 2.68–3.67 Å (uncounted ones from 3.07); Pt has 8 to 12 neighbours at 2.68–3.45 Å (uncounted ones from 2.94).
Volume 18.52 Å³/atom. Energy +4.0 meV/atom.

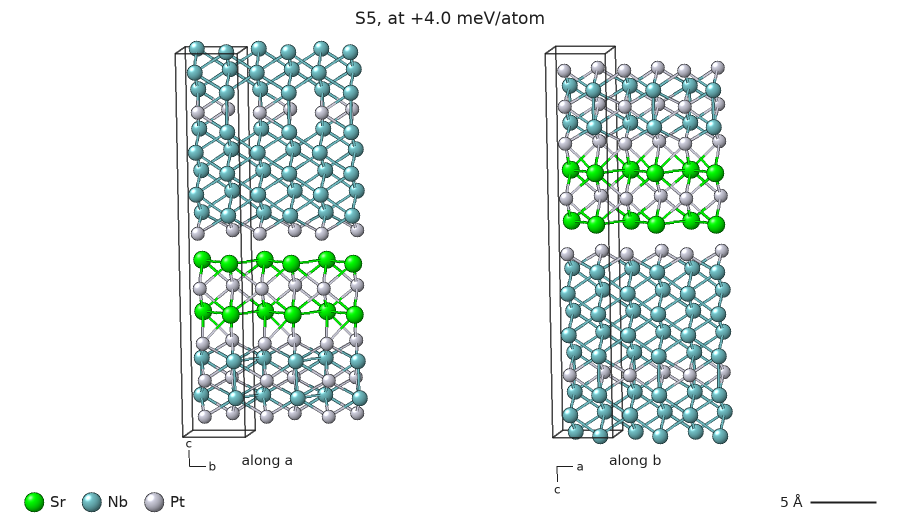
S5, at +4.0 meV/atom, seen along a (left) and along b (right), with its conventional cell outlined.

S6, with 36 atoms in the cell that was calculated:
Pm; a 6.545, b 3.383, c 30.291, α 90.0, β 96.2, γ 90.0
Sr 1b 0.922 0.500 0.324
Sr 1b 0.986 0.500 0.452
Sr 1b 0.419 0.500 0.320
Sr 1b 0.488 0.500 0.456
Nb 1a 0.526 0.000 0.038
Nb 1b 0.804 0.500 0.093
Nb 1a 0.581 0.000 0.145
Nb 1b 0.860 0.500 0.199
Nb 1a 0.477 0.000 0.932
Nb 1a 0.973 0.000 0.933
Nb 1b 0.049 0.500 0.577
Nb 1b 0.103 0.500 0.686
Nb 1b 0.701 0.500 0.881
Nb 1a 0.825 0.000 0.631
Nb 1b 0.252 0.500 0.985
Nb 1b 0.305 0.500 0.092
Nb 1a 0.081 0.000 0.144
Nb 1b 0.357 0.500 0.199
Nb 1a 0.422 0.000 0.826
Nb 1a 0.922 0.000 0.826
Nb 1b 0.549 0.500 0.577
Nb 1b 0.603 0.500 0.686
Nb 1b 0.752 0.500 0.987
Nb 1a 0.325 0.000 0.631
Pt 1a 0.635 0.000 0.246
Pt 1a 0.685 0.000 0.388
Pt 1b 0.198 0.500 0.881
Pt 1b 0.151 0.500 0.783
Pt 1a 0.779 0.000 0.530
Pt 1a 0.874 0.000 0.731
Pt 1a 0.128 0.000 0.246
Pt 1a 0.223 0.000 0.388
Pt 1a 0.030 0.000 0.038
Pt 1b 0.651 0.500 0.783
Pt 1a 0.271 0.000 0.530
Pt 1a 0.376 0.000 0.731
Sr has 12 or 13 neighbours at 3.06–3.85 Å (uncounted ones from 3.63, among them Nb); Nb has 10 to 14 neighbours at 2.68–3.77 Å (uncounted ones from 3.14); Pt has 8 to 12 neighbours at 2.68–3.33 Å (uncounted ones from 2.94).
Volume 18.52 Å³/atom. Energy +4.2 meV/atom.

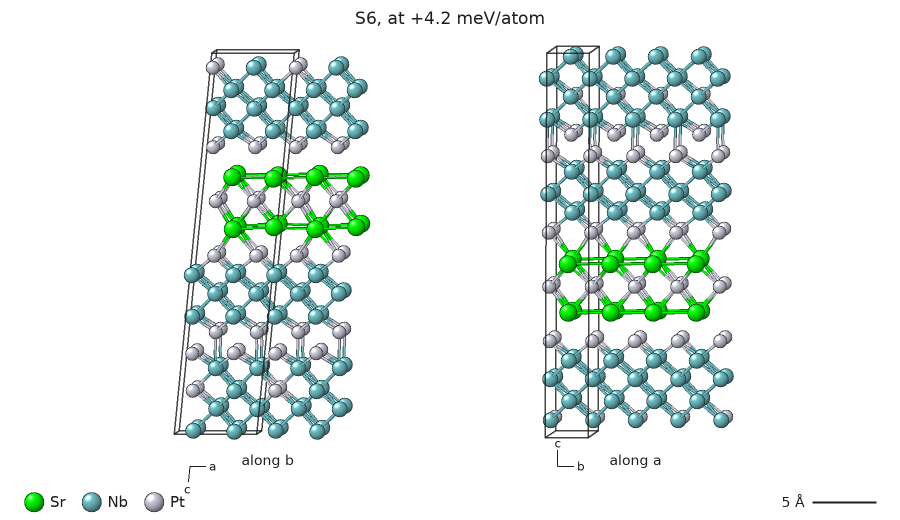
S6, at +4.2 meV/atom, seen along b (left) and along a (right), with its conventional cell outlined.

S7, with 36 atoms in the cell that was calculated:
Amm2; a 3.379, b 6.542, c 60.315, α 90.0, β 90.0, γ 90.0
Sr 2a 0.000 0.500 0.392
Sr 2a 0.000 0.500 0.460
Sr 2a 0.000 0.000 0.394
Sr 2a 0.000 0.000 0.458
Nb 4e 0.500 0.750 0.252
Nb 2a 0.000 0.500 0.278
Nb 2a 0.000 0.500 0.332
Nb 4e 0.500 0.251 0.145
Nb 4e 0.500 0.249 0.199
Nb 2a 0.000 0.000 0.020
Nb 2a 0.000 0.000 0.075
Nb 2a 0.000 0.000 0.173
Nb 4e 0.500 0.250 0.047
Nb 2a 0.000 0.000 0.226
Nb 4e 0.500 0.748 0.304
Nb 2a 0.000 0.000 0.331
Nb 2a 0.000 0.500 0.020
Nb 2a 0.000 0.500 0.075
Nb 2a 0.000 0.500 0.173
Pt 4e 0.500 0.758 0.354
Pt 4e 0.500 0.732 0.426
Pt 2a 0.000 0.000 0.279
Pt 2a 0.000 0.000 0.123
Pt 4e 0.500 0.754 0.497
Pt 4e 0.500 0.250 0.097
Pt 2a 0.000 0.500 0.225
Pt 2a 0.000 0.500 0.123
Sr has 12 or 13 neighbours at 3.06–3.85 Å (uncounted ones from 3.64); Nb has 9 to 14 neighbours at 2.70–3.64 Å (uncounted ones from 3.15); Pt has 8 to 12 neighbours at 2.70–3.33 Å (uncounted ones from 3.03).
Volume 18.52 Å³/atom. Energy +4.5 meV/atom.

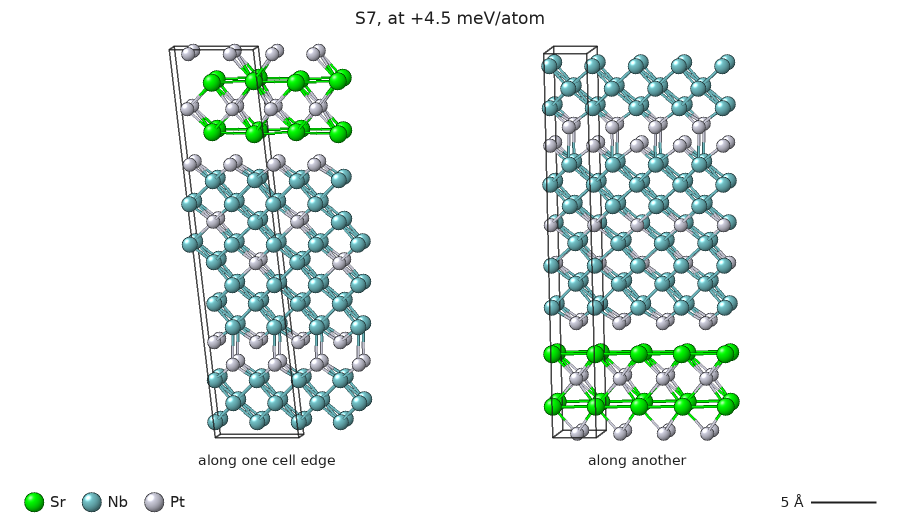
S7, at +4.5 meV/atom, seen along one cell edge (left) and along another (right), with its smallest cell outlined.

S8, with 36 atoms in the cell that was calculated:
Pm; a 6.663, b 3.343, c 30.167, α 90.0, β 96.3, γ 90.0
Sr 1b 0.414 0.500 0.327
Sr 1b 0.478 0.500 0.455
Sr 1b 0.911 0.500 0.323
Sr 1b 0.980 0.500 0.460
Nb 1a 0.519 0.000 0.038
Nb 1b 0.297 0.500 0.094
Nb 1a 0.573 0.000 0.145
Nb 1b 0.351 0.500 0.202
Nb 1a 0.915 0.000 0.830
Nb 1a 0.968 0.000 0.935
Nb 1b 0.540 0.500 0.581
Nb 1b 0.595 0.500 0.689
Nb 1b 0.692 0.500 0.886
Nb 1a 0.817 0.000 0.634
Nb 1a 0.021 0.000 0.041
Nb 1b 0.796 0.500 0.094
Nb 1a 0.073 0.000 0.146
Nb 1b 0.851 0.500 0.202
Nb 1a 0.415 0.000 0.831
Nb 1a 0.469 0.000 0.939
Nb 1b 0.040 0.500 0.580
Nb 1b 0.095 0.500 0.689
Nb 1b 0.194 0.500 0.886
Nb 1a 0.317 0.000 0.634
Pt 1a 0.620 0.000 0.248
Pt 1a 0.716 0.000 0.391
Pt 1b 0.765 0.500 0.989
Pt 1b 0.642 0.500 0.786
Pt 1a 0.762 0.000 0.534
Pt 1a 0.867 0.000 0.734
Pt 1a 0.127 0.000 0.248
Pt 1a 0.176 0.000 0.391
Pt 1b 0.224 0.500 0.989
Pt 1b 0.144 0.500 0.786
Pt 1a 0.271 0.000 0.534
Pt 1a 0.367 0.000 0.734
Sr has 13 neighbours at 3.06–3.82 Å (uncounted ones from 3.76); Nb has 13 or 14 neighbours at 2.71–3.76 Å (uncounted ones from 3.10); Pt has 8 to 10 neighbours at 2.71–3.35 Å (uncounted ones from 3.06).
Volume 18.55 Å³/atom. Energy +4.5 meV/atom.

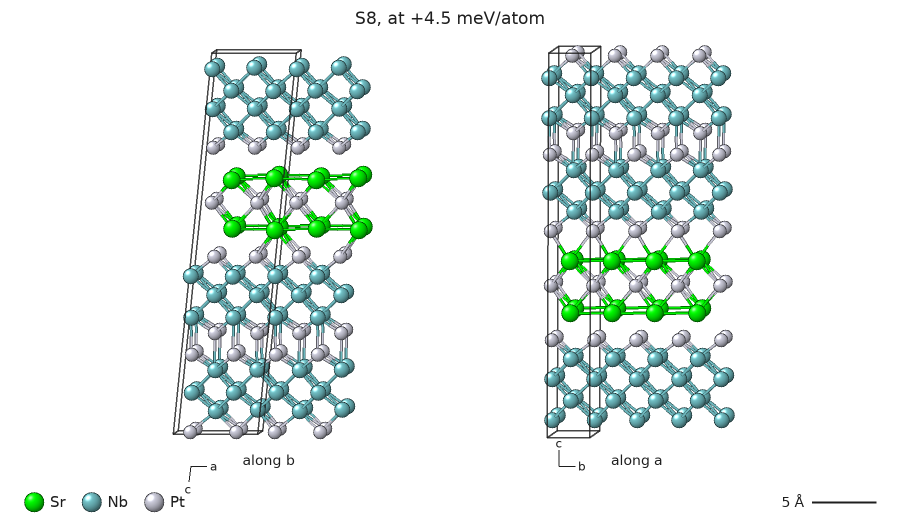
S8, at +4.5 meV/atom, seen along b (left) and along a (right), with its conventional cell outlined.

S9, with 36 atoms in the cell that was calculated:
P1; a 6.716, b 7.223, c 15.747, α 81.6, β 83.9, γ 62.3
Sr 0.388 0.775 0.890
Sr 0.638 0.274 0.890
Sr 0.890 0.770 0.892
Sr 0.137 0.273 0.894
Nb 0.050 0.123 0.543
Nb 0.416 0.837 0.649
Nb 0.107 0.217 0.130
Nb 0.468 0.938 0.237
Nb 0.073 0.185 0.329
Nb 0.802 0.624 0.537
Nb 0.667 0.337 0.654
Nb 0.867 0.694 0.136
Nb 0.833 0.662 0.335
Nb 0.691 0.390 0.441
Nb 0.556 0.112 0.540
Nb 0.918 0.838 0.649
Nb 0.612 0.206 0.129
Nb 0.971 0.938 0.237
Nb 0.591 0.142 0.342
Nb 0.309 0.606 0.544
Nb 0.165 0.336 0.654
Nb 0.352 0.727 0.127
Nb 0.329 0.670 0.337
Nb 0.194 0.390 0.441
Pt 0.033 0.059 0.742
Pt 0.508 0.981 0.039
Pt 0.414 0.894 0.442
Pt 0.779 0.568 0.741
Pt 0.735 0.487 0.040
Pt 0.687 0.436 0.237
Pt 0.532 0.060 0.741
Pt 0.986 0.981 0.039
Pt 0.966 0.894 0.442
Pt 0.279 0.565 0.742
Pt 0.254 0.487 0.040
Pt 0.254 0.436 0.237
Sr has 9 or 12 neighbours at 3.17–3.36 Å (uncounted ones from 3.33); Nb has 8 to 14 neighbours at 2.66–3.75 Å (uncounted ones from 3.09); Pt has 8 to 12 neighbours at 2.66–3.34 Å (uncounted ones from 3.01).
Volume 18.57 Å³/atom. Energy +4.6 meV/atom.

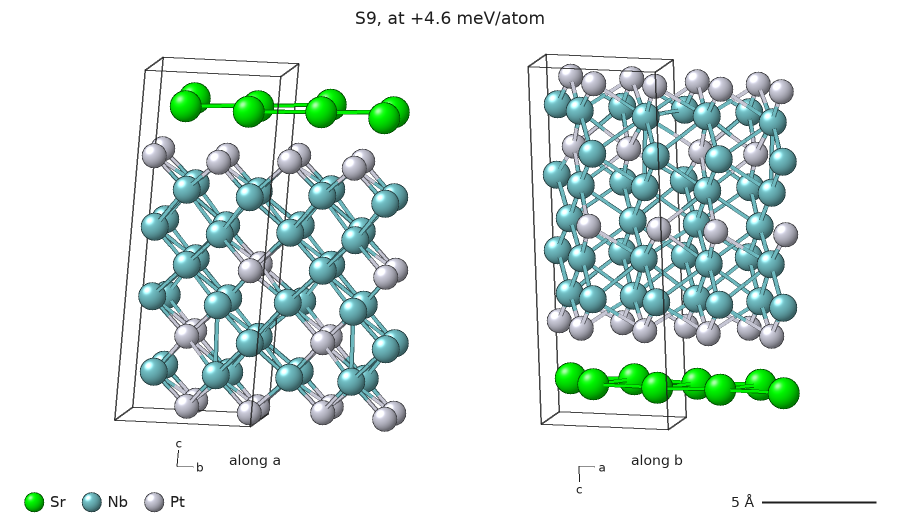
S9, at +4.6 meV/atom, seen along a (left) and along b (right), with its conventional cell outlined.

S10, with 36 atoms in the cell that was calculated:
Pm; a 6.535, b 3.377, c 30.371, α 90.0, β 96.1, γ 90.0
Sr 1b 0.085 0.500 0.674
Sr 1b 0.020 0.500 0.546
Sr 1b 0.584 0.500 0.678
Sr 1b 0.518 0.500 0.541
Nb 1a 0.475 0.000 0.957
Nb 1b 0.198 0.500 0.903
Nb 1b 0.145 0.500 0.797
Nb 1a 0.082 0.000 0.171
Nb 1a 0.031 0.000 0.064
Nb 1b 0.957 0.500 0.421
Nb 1b 0.903 0.500 0.312
Nb 1b 0.805 0.500 0.115
Nb 1a 0.181 0.000 0.367
Nb 1a 0.978 0.000 0.958
Nb 1b 0.702 0.500 0.905
Nb 1b 0.254 0.500 0.009
Nb 1a 0.923 0.000 0.852
Nb 1b 0.647 0.500 0.798
Nb 1a 0.584 0.000 0.171
Nb 1a 0.530 0.000 0.064
Nb 1b 0.457 0.500 0.421
Nb 1b 0.403 0.500 0.312
Nb 1b 0.306 0.500 0.116
Nb 1a 0.680 0.000 0.367
Pt 1a 0.373 0.000 0.753
Pt 1a 0.320 0.000 0.609
Pt 1b 0.751 0.500 0.009
Pt 1a 0.426 0.000 0.854
Pt 1b 0.855 0.500 0.215
Pt 1a 0.227 0.000 0.468
Pt 1a 0.131 0.000 0.267
Pt 1a 0.875 0.000 0.752
Pt 1a 0.784 0.000 0.610
Pt 1b 0.355 0.500 0.215
Pt 1a 0.735 0.000 0.468
Pt 1a 0.631 0.000 0.267
Sr has 9 to 13 neighbours at 3.06–3.86 Å (uncounted ones from 3.32, among them Nb); Nb has 10 to 14 neighbours at 2.70–3.72 Å (uncounted ones from 3.11); Pt has 8 to 12 neighbours at 2.70–3.35 Å (uncounted ones from 3.04).
Volume 18.51 Å³/atom. Energy +4.9 meV/atom.

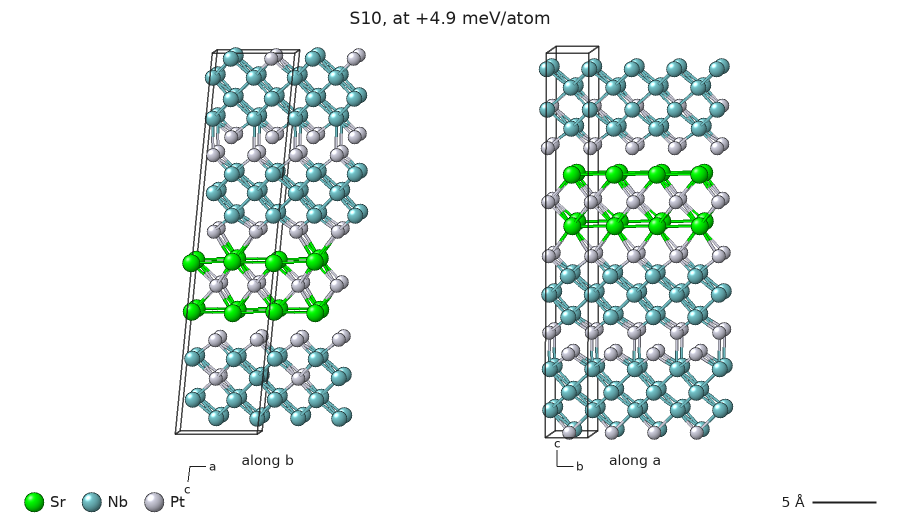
S10, at +4.9 meV/atom, seen along b (left) and along a (right), with its conventional cell outlined.

S11, with 18 atoms in the cell that was calculated:
C2/m; a 31.127, b 3.365, c 6.437, α 90.0, β 95.8, γ 90.0
Sr 4i 0.500 0.000 0.250
Nb 4i 0.324 0.500 0.413
Nb 4i 0.381 0.000 0.192
Nb 4i 0.121 0.500 0.311
Nb 4i 0.174 0.000 0.085
Nb 4i 0.223 0.500 0.859
Pt 4i 0.425 0.500 0.467
Pt 4i 0.075 0.000 0.041
Pt 4i 0.223 0.500 0.351
Sr has 12 neighbours at 3.22–3.36 Å; Nb has 10 to 14 neighbours at 2.71–3.69 Å (uncounted ones from 3.07); Pt has 9 or 12 neighbours at 2.71–3.30 Å (uncounted ones from 3.17).
Volume 18.63 Å³/atom. Energy +5.0 meV/atom.

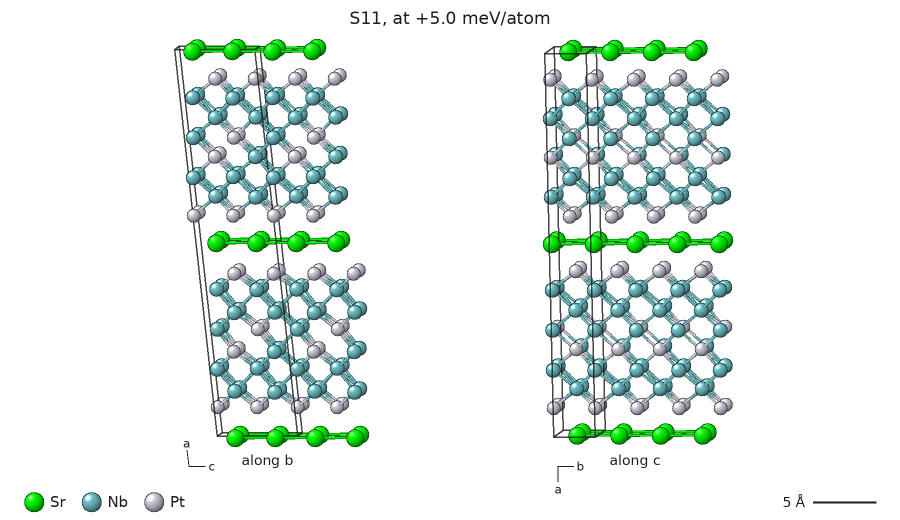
S11, at +5.0 meV/atom, seen along b (left) and along c (right), with its conventional cell outlined.

S12, with 18 atoms in the cell that was calculated:
P4mm; a 3.339, b 3.339, c 29.954, α 90.0, β 90.0, γ 90.0
Sr 1b 0.500 0.500 0.675
Sr 1b 0.500 0.500 0.543
Nb 1a 0.000 0.000 0.960
Nb 1b 0.500 0.500 0.907
Nb 1a 0.000 0.000 0.854
Nb 1b 0.500 0.500 0.798
Nb 1a 0.000 0.000 0.169
Nb 1a 0.000 0.000 0.063
Nb 1b 0.500 0.500 0.420
Nb 1b 0.500 0.500 0.311
Nb 1b 0.500 0.500 0.114
Nb 1a 0.000 0.000 0.366
Pt 1a 0.000 0.000 0.752
Pt 1a 0.000 0.000 0.609
Pt 1b 0.500 0.500 0.011
Pt 1b 0.500 0.500 0.214
Pt 1a 0.000 0.000 0.467
Pt 1a 0.000 0.000 0.266
Sr has 13 or 14 neighbours at 3.08–3.95 Å (uncounted ones from 3.70); Nb has 13 or 14 neighbours at 2.71–3.70 Å (uncounted ones from 3.09); Pt has 8 to 10 neighbours at 2.71–3.31 Å (uncounted ones from 3.34).
Volume 18.55 Å³/atom. Energy +5.1 meV/atom.

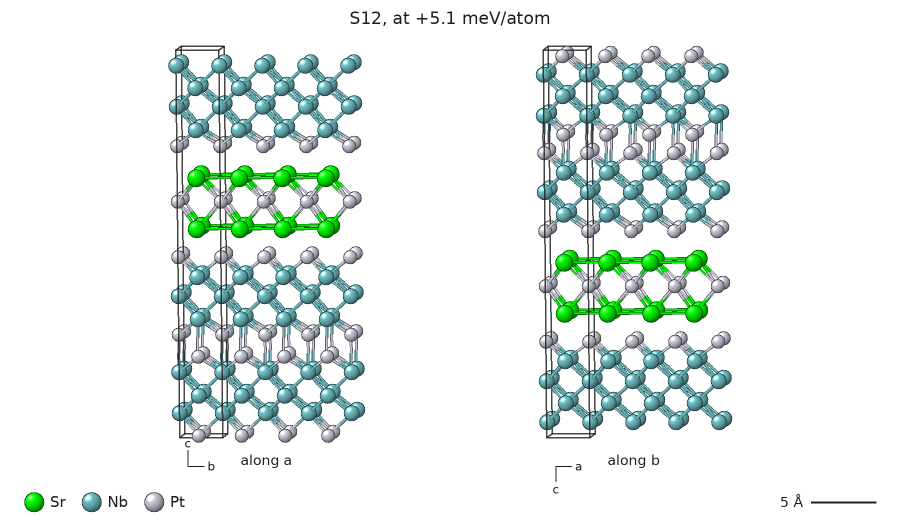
S12, at +5.1 meV/atom, seen along a (left) and along b (right), with its conventional cell outlined.

S13, with 36 atoms in the cell that was calculated:
Pm; a 6.566, b 3.375, c 30.279, α 90.0, β 96.2, γ 90.0
Sr 1b 0.083 0.500 0.672
Sr 1b 0.020 0.500 0.545
Sr 1b 0.586 0.500 0.677
Sr 1b 0.518 0.500 0.540
Nb 1a 0.478 0.000 0.962
Nb 1b 0.200 0.500 0.906
Nb 1b 0.750 0.500 0.011
Nb 1a 0.421 0.000 0.853
Nb 1b 0.145 0.500 0.797
Nb 1a 0.085 0.000 0.171
Nb 1a 0.033 0.000 0.064
Nb 1b 0.958 0.500 0.419
Nb 1b 0.904 0.500 0.311
Nb 1b 0.806 0.500 0.115
Nb 1a 0.181 0.000 0.366
Nb 1a 0.975 0.000 0.959
Nb 1b 0.697 0.500 0.905
Nb 1a 0.922 0.000 0.853
Nb 1b 0.645 0.500 0.797
Nb 1a 0.583 0.000 0.170
Nb 1b 0.458 0.500 0.420
Nb 1b 0.404 0.500 0.311
Nb 1b 0.305 0.500 0.113
Nb 1a 0.681 0.000 0.366
Pt 1a 0.369 0.000 0.751
Pt 1a 0.321 0.000 0.609
Pt 1b 0.855 0.500 0.214
Pt 1a 0.227 0.000 0.467
Pt 1a 0.132 0.000 0.266
Pt 1a 0.876 0.000 0.751
Pt 1a 0.783 0.000 0.609
Pt 1b 0.241 0.500 0.010
Pt 1a 0.542 0.000 0.065
Pt 1b 0.357 0.500 0.214
Pt 1a 0.735 0.000 0.466
Pt 1a 0.632 0.000 0.266
Sr has 12 or 13 neighbours at 3.06–3.84 Å (uncounted ones from 3.63); Nb has 10 to 14 neighbours at 2.69–3.76 Å (uncounted ones from 3.09); Pt has 8 to 11 neighbours at 2.69–3.33 Å (uncounted ones from 3.03).
Volume 18.53 Å³/atom. Energy +5.5 meV/atom.

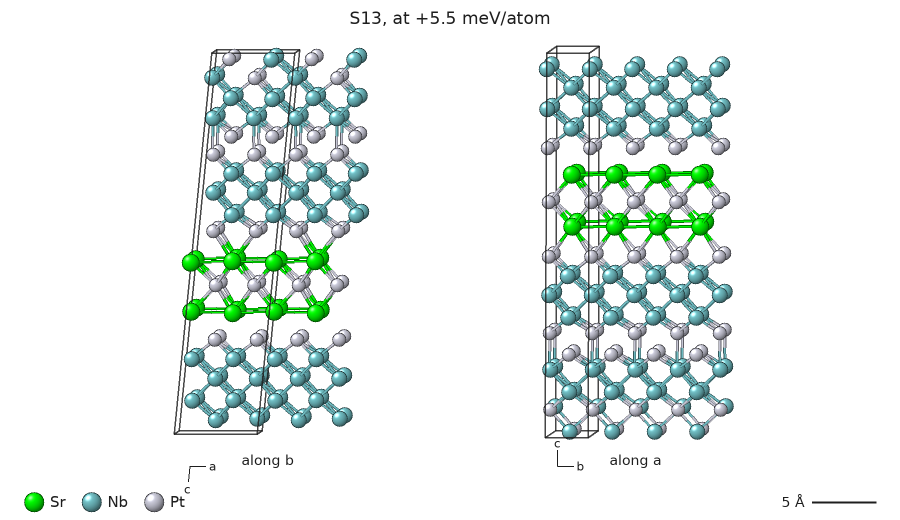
S13, at +5.5 meV/atom, seen along b (left) and along a (right), with its conventional cell outlined.

S14, with 36 atoms in the cell that was calculated:
Pm; a 6.456, b 3.416, c 30.369, α 90.0, β 96.1, γ 90.0
Sr 1b 0.896 0.500 0.322
Sr 1b 0.964 0.500 0.458
Sr 1b 0.397 0.500 0.325
Sr 1b 0.462 0.500 0.454
Nb 1a 0.498 0.000 0.043
Nb 1b 0.785 0.500 0.096
Nb 1a 0.559 0.000 0.147
Nb 1b 0.837 0.500 0.202
Nb 1a 0.453 0.000 0.939
Nb 1a 0.954 0.000 0.940
Nb 1b 0.024 0.500 0.579
Nb 1b 0.124 0.500 0.779
Nb 1a 0.399 0.000 0.834
Nb 1b 0.677 0.500 0.886
Nb 1a 0.801 0.000 0.634
Nb 1b 0.230 0.500 0.993
Nb 1a 0.056 0.000 0.145
Nb 1b 0.333 0.500 0.200
Nb 1b 0.624 0.500 0.780
Nb 1a 0.903 0.000 0.834
Nb 1b 0.523 0.500 0.577
Nb 1b 0.575 0.500 0.681
Nb 1b 0.729 0.500 0.992
Nb 1a 0.302 0.000 0.634
Pt 1a 0.602 0.000 0.247
Pt 1a 0.695 0.000 0.390
Pt 1b 0.176 0.500 0.887
Pt 1a 0.753 0.000 0.532
Pt 1b 0.075 0.500 0.680
Pt 1b 0.291 0.500 0.097
Pt 1a 0.114 0.000 0.247
Pt 1a 0.164 0.000 0.390
Pt 1a 0.996 0.000 0.042
Pt 1a 0.854 0.000 0.734
Pt 1a 0.249 0.000 0.532
Pt 1a 0.349 0.000 0.734
Sr has 9 or 12 neighbours at 3.07–3.88 Å (uncounted ones from 3.31, among them Nb); Nb has 10 to 14 neighbours at 2.71–3.72 Å (uncounted ones from 3.02); Pt has 8 to 12 neighbours at 2.71–3.34 Å (uncounted ones from 3.03).
Volume 18.50 Å³/atom. Energy +7.4 meV/atom.

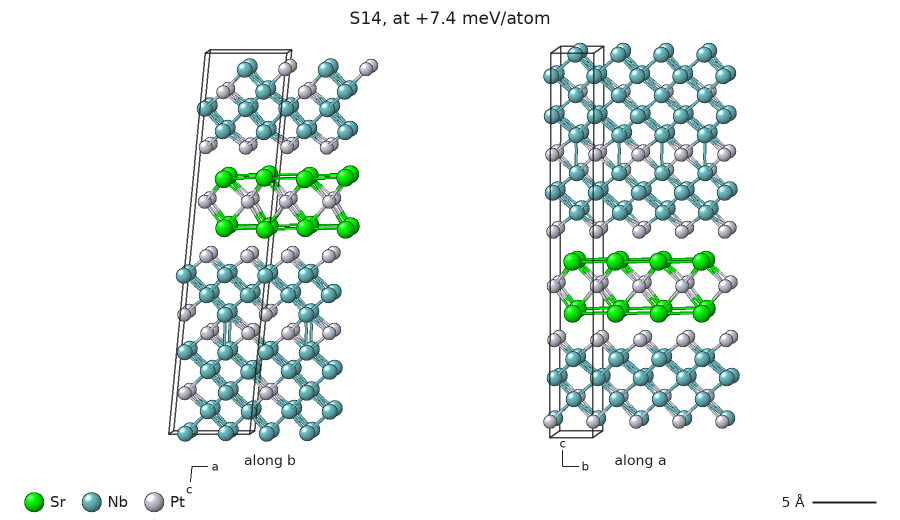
S14, at +7.4 meV/atom, seen along b (left) and along a (right), with its conventional cell outlined.

S15, with 36 atoms in the cell that was calculated:
Pm; a 6.357, b 3.438, c 30.496, α 90.0, β 95.9, γ 90.0
Sr 1b 0.590 0.500 0.678
Sr 1b 0.525 0.500 0.548
Sr 1b 0.088 0.500 0.680
Sr 1b 0.024 0.500 0.545
Nb 1b 0.204 0.500 0.904
Nb 1b 0.648 0.500 0.801
Nb 1a 0.084 0.000 0.164
Nb 1a 0.028 0.000 0.060
Nb 1b 0.463 0.500 0.424
Nb 1b 0.916 0.500 0.320
Nb 1b 0.859 0.500 0.216
Nb 1b 0.803 0.500 0.110
Nb 1a 0.186 0.000 0.368
Nb 1a 0.980 0.000 0.956
Nb 1b 0.703 0.500 0.908
Nb 1b 0.251 0.500 0.008
Nb 1a 0.429 0.000 0.855
Nb 1b 0.150 0.500 0.800
Nb 1a 0.582 0.000 0.162
Nb 1a 0.527 0.000 0.055
Nb 1b 0.966 0.500 0.426
Nb 1b 0.361 0.500 0.217
Nb 1a 0.689 0.000 0.370
Nb 1a 0.629 0.000 0.266
Pt 1a 0.467 0.000 0.957
Pt 1a 0.874 0.000 0.755
Pt 1a 0.819 0.000 0.613
Pt 1b 0.763 0.500 0.007
Pt 1a 0.924 0.000 0.855
Pt 1a 0.733 0.000 0.471
Pt 1a 0.127 0.000 0.266
Pt 1a 0.379 0.000 0.755
Pt 1a 0.295 0.000 0.613
Pt 1b 0.422 0.500 0.320
Pt 1b 0.307 0.500 0.111
Pt 1a 0.242 0.000 0.470
Sr has 12 neighbours at 3.07–3.44 Å; Nb has 8 to 14 neighbours at 2.71–3.63 Å (uncounted ones from 3.05); Pt has 8 to 12 neighbours at 2.71–3.31 Å (uncounted ones from 3.02).
Volume 18.42 Å³/atom. Energy +7.5 meV/atom.

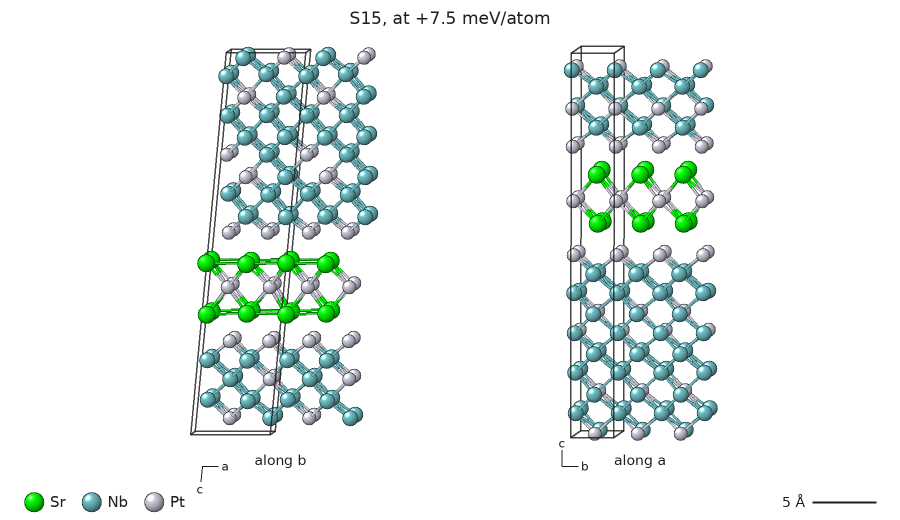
S15, at +7.5 meV/atom, seen along b (left) and along a (right), with its conventional cell outlined.

S16, with 36 atoms in the cell that was calculated:
Pm; a 4.734, b 4.660, c 31.348, α 90.0, β 94.2, γ 90.0
Sr 1a 0.251 0.000 0.523
Sr 1b 0.334 0.500 0.693
Sr 1b 0.751 0.500 0.523
Sr 1a 0.800 0.000 0.622
Nb 1b 0.945 0.500 0.963
Nb 1a 0.944 0.000 0.912
Nb 1b 0.915 0.500 0.862
Nb 1a 0.889 0.000 0.807
Nb 1b 0.034 0.500 0.247
Nb 1b 0.974 0.500 0.059
Nb 1a 0.196 0.000 0.406
Nb 1a 0.157 0.000 0.303
Nb 1a 0.059 0.000 0.112
Nb 1b 0.170 0.500 0.351
Nb 1a 0.483 0.000 0.965
Nb 1b 0.436 0.500 0.912
Nb 1a 0.417 0.000 0.862
Nb 1b 0.390 0.500 0.809
Nb 1a 0.633 0.000 0.167
Nb 1a 0.522 0.000 0.065
Nb 1b 0.695 0.500 0.407
Nb 1b 0.621 0.500 0.304
Nb 1b 0.509 0.500 0.113
Nb 1a 0.676 0.000 0.356
Pt 1a 0.846 0.000 0.716
Pt 1b 0.869 0.500 0.765
Pt 1b 0.284 0.500 0.590
Pt 1a 0.032 0.000 0.013
Pt 1b 0.012 0.500 0.157
Pt 1b 0.216 0.500 0.450
Pt 1a 0.152 0.000 0.207
Pt 1a 0.369 0.000 0.765
Pt 1b 0.437 0.500 0.014
Pt 1b 0.515 0.500 0.207
Pt 1a 0.719 0.000 0.454
Pt 1a 0.656 0.000 0.257
Sr has 13 or 14 neighbours at 2.95–3.99 Å; Nb has 9 to 14 neighbours at 2.66–3.64 Å (uncounted ones from 3.00); Pt has 9 to 11 neighbours at 2.66–3.47 Å (uncounted ones from 2.92).
Volume 19.16 Å³/atom. Energy +7.9 meV/atom.

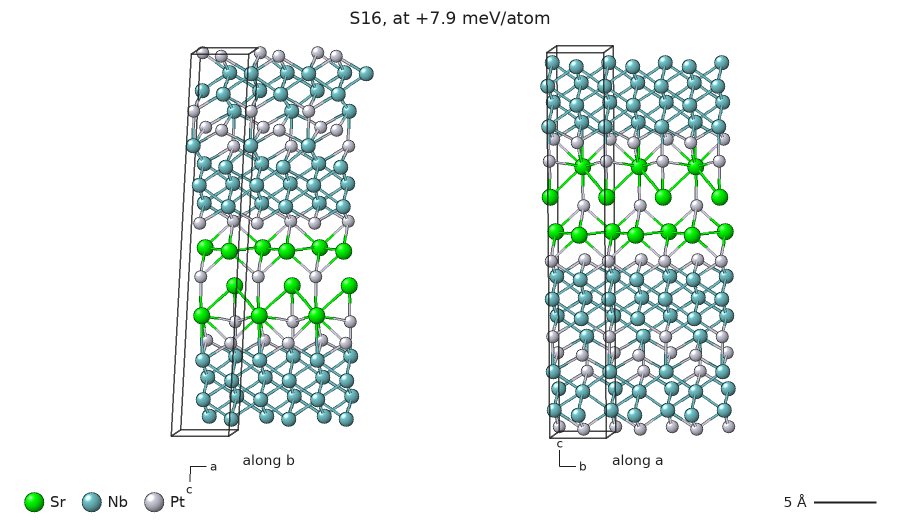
S16, at +7.9 meV/atom, seen along b (left) and along a (right), with its conventional cell outlined.

S17, with 36 atoms in the cell that was calculated:
Amm2; a 3.388, b 6.541, c 60.224, α 90.0, β 90.0, γ 90.0
Sr 2a 0.000 0.500 0.935
Sr 2a 0.000 0.500 0.999
Sr 2a 0.000 0.000 0.933
Sr 2a 0.000 0.500 0.501
Nb 4e 0.500 0.751 0.793
Nb 2a 0.000 0.000 0.767
Nb 2a 0.000 0.500 0.872
Nb 4e 0.500 0.748 0.686
Nb 4e 0.500 0.751 0.740
Nb 2a 0.000 0.000 0.562
Nb 2a 0.000 0.000 0.616
Nb 2a 0.000 0.000 0.714
Nb 4e 0.500 0.750 0.588
Nb 4e 0.500 0.752 0.845
Nb 2a 0.000 0.000 0.820
Nb 2a 0.000 0.000 0.874
Nb 2a 0.000 0.500 0.561
Nb 2a 0.000 0.500 0.616
Nb 2a 0.000 0.500 0.715
Pt 4e 0.500 0.260 0.895
Pt 4e 0.500 0.232 0.967
Pt 2a 0.000 0.500 0.819
Pt 2a 0.000 0.000 0.664
Pt 4e 0.500 0.754 0.538
Pt 4e 0.500 0.750 0.638
Pt 2a 0.000 0.500 0.767
Pt 2a 0.000 0.500 0.664
Sr has 12 or 13 neighbours at 3.06–3.85 Å (uncounted ones from 3.63); Nb has 10 to 14 neighbours at 2.70–3.63 Å (uncounted ones from 3.18); Pt has 8 to 11 neighbours at 2.70–3.32 Å (uncounted ones from 3.03).
Volume 18.54 Å³/atom. Energy +7.9 meV/atom.

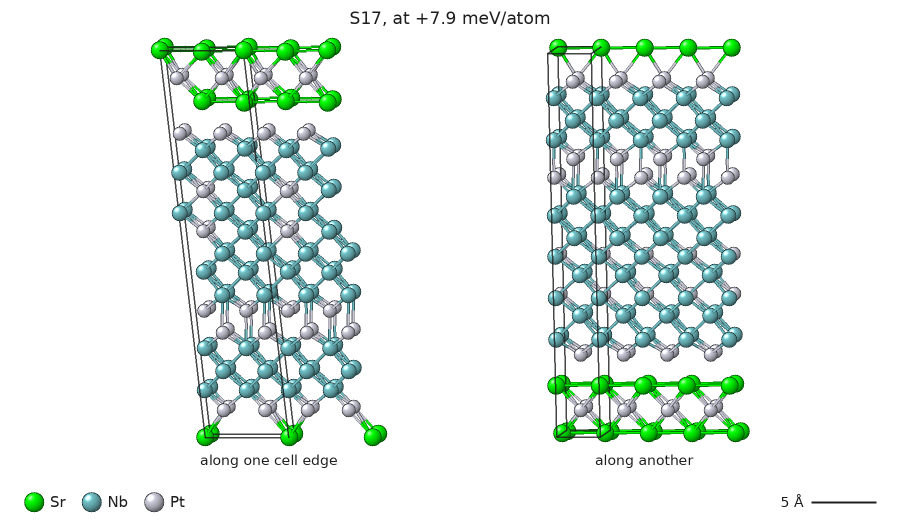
S17, at +7.9 meV/atom, seen along one cell edge (left) and along another (right), with its smallest cell outlined.

S18, with 36 atoms in the cell that was calculated:
Pmm2; a 3.374, b 6.563, c 30.108, α 90.0, β 90.0, γ 90.0
Sr 1c 0.500 0.000 0.323
Sr 1d 0.500 0.500 0.455
Sr 1d 0.500 0.500 0.328
Sr 1c 0.500 0.000 0.460
Nb 2g 0.000 0.248 0.040
Nb 1c 0.500 0.000 0.095
Nb 1c 0.500 0.000 0.986
Nb 2g 0.000 0.251 0.147
Nb 1c 0.500 0.000 0.203
Nb 2g 0.000 0.749 0.830
Nb 2g 0.000 0.251 0.935
Nb 1d 0.500 0.500 0.581
Nb 1d 0.500 0.500 0.689
Nb 1d 0.500 0.500 0.885
Nb 2g 0.000 0.750 0.635
Nb 1d 0.500 0.500 0.094
Nb 1d 0.500 0.500 0.203
Nb 1c 0.500 0.000 0.581
Nb 1c 0.500 0.000 0.690
Pt 2g 0.000 0.253 0.249
Pt 2g 0.000 0.231 0.392
Pt 1d 0.500 0.500 0.786
Pt 2g 0.000 0.746 0.534
Pt 2g 0.000 0.750 0.735
Pt 1d 0.500 0.500 0.989
Pt 1c 0.500 0.000 0.787
Pt 1c 0.500 0.000 0.882
Sr has 12 or 13 neighbours at 3.06–3.84 Å (uncounted ones from 3.63); Nb has 9 to 14 neighbours at 2.69–3.76 Å (uncounted ones from 3.12); Pt has 8 to 12 neighbours at 2.69–3.34 Å (uncounted ones from 3.03).
Volume 18.52 Å³/atom. Energy +7.9 meV/atom.

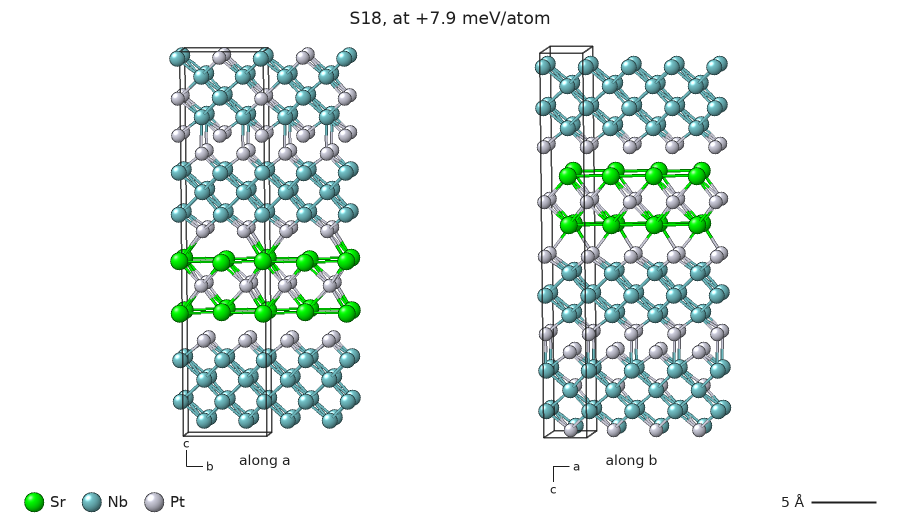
S18, at +7.9 meV/atom, seen along a (left) and along b (right), with its conventional cell outlined.

S19, with 54 atoms in the cell that was calculated:
P1; a 6.400, b 10.067, c 15.741, α 96.1, β 95.8, γ 90.0
Sr 0.776 0.851 0.110
Sr 0.279 0.851 0.110
Sr 0.776 0.519 0.110
Sr 0.278 0.519 0.110
Sr 0.777 0.185 0.110
Sr 0.277 0.185 0.110
Nb 0.114 0.076 0.461
Nb 0.838 0.891 0.352
Nb 0.212 0.146 0.876
Nb 0.941 0.962 0.765
Nb 0.155 0.110 0.661
Nb 0.616 0.076 0.461
Nb 0.336 0.893 0.348
Nb 0.725 0.146 0.876
Nb 0.675 0.110 0.661
Nb 0.390 0.926 0.560
Nb 0.118 0.742 0.459
Nb 0.837 0.559 0.350
Nb 0.220 0.811 0.869
Nb 0.941 0.627 0.764
Nb 0.172 0.780 0.668
Nb 0.610 0.742 0.459
Nb 0.336 0.557 0.347
Nb 0.714 0.811 0.869
Nb 0.662 0.780 0.668
Nb 0.390 0.594 0.561
Nb 0.117 0.412 0.460
Nb 0.838 0.227 0.353
Nb 0.219 0.478 0.869
Nb 0.941 0.293 0.764
Nb 0.169 0.443 0.667
Nb 0.612 0.412 0.460
Nb 0.337 0.224 0.348
Nb 0.715 0.478 0.869
Nb 0.664 0.443 0.667
Nb 0.390 0.260 0.560
Pt 0.059 0.044 0.260
Pt 0.991 0.984 0.963
Pt 0.889 0.912 0.559
Pt 0.570 0.045 0.260
Pt 0.490 0.994 0.962
Pt 0.441 0.984 0.764
Pt 0.062 0.711 0.259
Pt 0.990 0.660 0.961
Pt 0.890 0.599 0.560
Pt 0.567 0.711 0.259
Pt 0.490 0.660 0.961
Pt 0.441 0.625 0.763
Pt 0.061 0.375 0.260
Pt 0.990 0.337 0.963
Pt 0.889 0.270 0.558
Pt 0.568 0.375 0.260
Pt 0.490 0.328 0.962
Pt 0.440 0.271 0.763
Sr has 10 to 12 neighbours at 3.18–3.36 Å (uncounted ones from 3.31); Nb has 8 to 14 neighbours at 2.69–3.77 Å (uncounted ones from 3.07); Pt has 8 to 12 neighbours at 2.69–3.33 Å (uncounted ones from 3.07).
Volume 18.58 Å³/atom. Energy +8.2 meV/atom.

S20, with 36 atoms in the cell that was calculated:
P1; a 4.685, b 4.760, c 29.943, α 90.2, β 90.0, γ 90.0
Sr 0.084 0.837 0.326
Sr 0.582 0.342 0.458
Sr 0.582 0.340 0.326
Sr 0.084 0.839 0.458
Nb 0.583 0.851 0.040
Nb 0.083 0.830 0.094
Nb 0.583 0.836 0.147
Nb 0.083 0.836 0.203
Nb 0.083 0.260 0.747
Nb 0.583 0.840 0.936
Nb 0.583 0.345 0.581
Nb 0.583 0.356 0.689
Nb 0.083 0.803 0.886
Nb 0.083 0.345 0.639
Nb 0.083 0.313 0.042
Nb 0.583 0.338 0.095
Nb 0.083 0.334 0.147
Nb 0.583 0.337 0.203
Nb 0.583 0.901 0.830
Nb 0.083 0.293 0.942
Nb 0.083 0.842 0.581
Nb 0.083 0.819 0.688
Nb 0.583 0.353 0.887
Nb 0.583 0.849 0.634
Pt 0.583 0.838 0.249
Pt 0.081 0.334 0.392
Pt 0.082 0.780 0.989
Pt 0.083 0.284 0.841
Pt 0.083 0.341 0.536
Pt 0.583 0.400 0.788
Pt 0.083 0.336 0.249
Pt 0.585 0.845 0.392
Pt 0.584 0.376 0.990
Pt 0.083 0.761 0.788
Pt 0.583 0.844 0.533
Pt 0.583 0.878 0.736
Sr has 13 neighbours at 3.06–3.95 Å (uncounted ones from 3.68, among them Nb); Nb has 9 to 14 neighbours at 2.67–3.69 Å (uncounted ones from 3.01); Pt has 8 to 11 neighbours at 2.67–3.34 Å (uncounted ones from 2.93).
Volume 18.55 Å³/atom. Energy +8.3 meV/atom.

S21, with 36 atoms in the cell that was calculated:
P-1; a 6.372, b 6.691, c 15.825, α 84.0, β 84.3, γ 90.0
Sr 2i 0.998 0.250 0.999
Sr 2i 0.503 0.250 0.999
Nb 2i 0.164 0.416 0.345
Nb 2i 0.448 0.189 0.243
Nb 2i 0.563 0.308 0.766
Nb 2i 0.836 0.088 0.654
Nb 2i 0.619 0.363 0.550
Nb 2i 0.884 0.137 0.443
Nb 2i 0.933 0.190 0.242
Nb 2i 0.053 0.308 0.767
Nb 2i 0.392 0.139 0.445
Nb 2i 0.106 0.359 0.552
Pt 2i 0.214 0.444 0.148
Pt 2i 0.786 0.018 0.852
Pt 2i 0.662 0.442 0.348
Pt 2i 0.713 0.464 0.147
Pt 2i 0.287 0.037 0.853
Pt 2i 0.340 0.116 0.652
Sr has 10 neighbours at 3.15–3.35 Å (uncounted ones from 3.32); Nb has 10 to 14 neighbours at 2.69–3.65 Å (uncounted ones from 3.09); Pt has 8 to 11 neighbours at 2.69–3.33 Å (uncounted ones from 2.96, among them Pt).
Volume 18.55 Å³/atom. Energy +8.7 meV/atom.

S22, with 36 atoms in the cell that was calculated:
Pm; a 6.548, b 3.378, c 30.369, α 90.0, β 96.2, γ 90.0
Sr 1a 0.104 0.000 0.681
Sr 1a 0.040 0.000 0.553
Sr 1a 0.606 0.000 0.685
Sr 1a 0.538 0.000 0.549
Nb 1b 0.498 0.500 0.967
Nb 1a 0.221 0.000 0.914
Nb 1a 0.772 0.000 0.020
Nb 1b 0.444 0.500 0.861
Nb 1a 0.167 0.000 0.805
Nb 1b 0.103 0.500 0.177
Nb 1b 0.049 0.500 0.071
Nb 1a 0.978 0.000 0.429
Nb 1a 0.879 0.000 0.233
Nb 1a 0.829 0.000 0.127
Nb 1b 0.996 0.500 0.967
Nb 1a 0.720 0.000 0.913
Nb 1b 0.945 0.500 0.861
Nb 1a 0.667 0.000 0.805
Nb 1a 0.380 0.000 0.232
Nb 1b 0.552 0.500 0.074
Nb 1b 0.199 0.500 0.371
Nb 1a 0.478 0.000 0.429
Nb 1a 0.323 0.000 0.125
Nb 1b 0.699 0.500 0.370
Pt 1b 0.391 0.500 0.759
Pt 1b 0.340 0.500 0.617
Pt 1b 0.601 0.500 0.178
Pt 1b 0.248 0.500 0.474
Pt 1a 0.426 0.000 0.328
Pt 1b 0.152 0.500 0.276
Pt 1b 0.897 0.500 0.759
Pt 1b 0.805 0.500 0.617
Pt 1a 0.276 0.000 0.021
Pt 1b 0.651 0.500 0.276
Pt 1b 0.753 0.500 0.474
Pt 1a 0.929 0.000 0.327
Sr has 9 to 13 neighbours at 3.06–3.85 Å (uncounted ones from 3.35, among them Nb); Nb has 10 to 14 neighbours at 2.68–3.75 Å (uncounted ones from 3.13); Pt has 8 to 12 neighbours at 2.68–3.35 Å (uncounted ones from 2.97).
Volume 18.55 Å³/atom. Energy +9.1 meV/atom.

S23, with 36 atoms in the cell that was calculated:
Pm; a 6.327, b 3.453, c 30.487, α 90.0, β 95.9, γ 90.0
Sr 1b 0.413 0.500 0.325
Sr 1b 0.474 0.500 0.455
Sr 1b 0.910 0.500 0.323
Sr 1b 0.979 0.500 0.458
Nb 1a 0.522 0.000 0.043
Nb 1b 0.295 0.500 0.096
Nb 1b 0.744 0.500 0.991
Nb 1b 0.352 0.500 0.203
Nb 1a 0.924 0.000 0.833
Nb 1a 0.970 0.000 0.938
Nb 1b 0.537 0.500 0.577
Nb 1b 0.592 0.500 0.681
Nb 1b 0.637 0.500 0.783
Nb 1b 0.694 0.500 0.885
Nb 1a 0.817 0.000 0.632
Nb 1a 0.020 0.000 0.042
Nb 1b 0.798 0.500 0.097
Nb 1a 0.074 0.000 0.148
Nb 1b 0.851 0.500 0.203
Nb 1a 0.467 0.000 0.937
Nb 1b 0.036 0.500 0.578
Nb 1b 0.093 0.500 0.685
Nb 1b 0.191 0.500 0.884
Nb 1a 0.366 0.000 0.734
Pt 1a 0.622 0.000 0.248
Pt 1a 0.705 0.000 0.390
Pt 1a 0.571 0.000 0.147
Pt 1a 0.762 0.000 0.532
Pt 1a 0.861 0.000 0.733
Pt 1a 0.127 0.000 0.249
Pt 1a 0.183 0.000 0.390
Pt 1b 0.247 0.500 0.990
Pt 1a 0.426 0.000 0.836
Pt 1b 0.146 0.500 0.783
Pt 1a 0.264 0.000 0.532
Pt 1a 0.313 0.000 0.632
Sr has 10 or 12 neighbours at 3.07–3.45 Å (uncounted ones from 3.31); Nb has 8 to 14 neighbours at 2.71–3.73 Å (uncounted ones from 3.05); Pt has 8 to 12 neighbours at 2.71–3.31 Å (uncounted ones from 3.03).
Volume 18.41 Å³/atom. Energy +9.4 meV/atom.

S24, with 36 atoms in the cell that was calculated:
Pm; a 6.348, b 3.439, c 30.538, α 90.0, β 95.9, γ 90.0
Sr 1a 0.088 0.000 0.677
Sr 1a 0.024 0.000 0.547
Sr 1a 0.587 0.000 0.679
Sr 1a 0.522 0.000 0.545
Nb 1a 0.199 0.000 0.903
Nb 1a 0.147 0.000 0.799
Nb 1b 0.082 0.500 0.163
Nb 1b 0.024 0.500 0.060
Nb 1a 0.965 0.000 0.425
Nb 1a 0.914 0.000 0.319
Nb 1a 0.858 0.000 0.215
Nb 1a 0.800 0.000 0.109
Nb 1b 0.185 0.500 0.367
Nb 1b 0.972 0.500 0.957
Nb 1a 0.702 0.000 0.907
Nb 1a 0.249 0.000 0.008
Nb 1b 0.921 0.500 0.853
Nb 1a 0.646 0.000 0.799
Nb 1b 0.581 0.500 0.162
Nb 1b 0.523 0.500 0.055
Nb 1a 0.461 0.000 0.423
Nb 1a 0.359 0.000 0.216
Nb 1b 0.688 0.500 0.370
Nb 1b 0.628 0.500 0.266
Pt 1b 0.459 0.500 0.955
Pt 1b 0.373 0.500 0.753
Pt 1b 0.317 0.500 0.612
Pt 1a 0.756 0.000 0.007
Pt 1b 0.428 0.500 0.856
Pt 1b 0.238 0.500 0.470
Pt 1b 0.125 0.500 0.265
Pt 1b 0.876 0.500 0.753
Pt 1b 0.794 0.500 0.612
Pt 1a 0.420 0.000 0.320
Pt 1a 0.305 0.000 0.111
Pt 1b 0.735 0.500 0.470
Sr has 8 or 12 neighbours at 3.07–3.44 Å (uncounted ones from 3.32); Nb has 9 to 14 neighbours at 2.71–3.72 Å (uncounted ones from 3.04); Pt has 8 to 12 neighbours at 2.71–3.33 Å (uncounted ones from 3.03).
Volume 18.42 Å³/atom. Energy +10.0 meV/atom.

S25, with 18 atoms in the cell that was calculated:
Cm; a 31.283, b 3.360, c 6.396, α 90.0, β 95.9, γ 90.0
Sr 2a 0.055 0.500 0.776
Sr 2a 0.055 0.500 0.278
Nb 2a 0.230 0.000 0.117
Nb 2a 0.176 0.500 0.838
Nb 2a 0.436 0.000 0.215
Nb 2a 0.382 0.500 0.940
Nb 2a 0.333 0.000 0.164
Nb 2a 0.230 0.000 0.612
Nb 2a 0.174 0.500 0.337
Nb 2a 0.436 0.000 0.719
Nb 2a 0.333 0.000 0.667
Nb 2a 0.280 0.500 0.390
Pt 2a 0.130 0.000 0.061
Pt 2a 0.481 0.500 0.990
Pt 2a 0.279 0.500 0.889
Pt 2a 0.130 0.000 0.568
Pt 2a 0.480 0.500 0.489
Pt 2a 0.382 0.500 0.440
Sr has 12 neighbours at 3.18–3.36 Å; Nb has 8 to 14 neighbours at 2.71–3.76 Å (uncounted ones from 3.08); Pt has 8 to 12 neighbours at 2.71–3.30 Å (uncounted ones from 3.08, among them Pt).
Volume 18.58 Å³/atom. Energy +10.1 meV/atom.

S26, with 36 atoms in the cell that was calculated:
Pm; a 6.559, b 3.370, c 30.343, α 90.0, β 96.2, γ 90.0
Sr 1b 0.566 0.500 0.669
Sr 1b 0.504 0.500 0.541
Sr 1b 0.069 0.500 0.673
Sr 1b 0.998 0.500 0.537
Nb 1a 0.459 0.000 0.956
Nb 1b 0.683 0.500 0.903
Nb 1b 0.235 0.500 0.009
Nb 1a 0.407 0.000 0.850
Nb 1b 0.629 0.500 0.794
Nb 1a 0.064 0.000 0.170
Nb 1a 0.013 0.000 0.062
Nb 1b 0.437 0.500 0.417
Nb 1b 0.384 0.500 0.310
Nb 1b 0.289 0.500 0.115
Nb 1a 0.163 0.000 0.364
Nb 1a 0.960 0.000 0.956
Nb 1b 0.182 0.500 0.901
Nb 1a 0.906 0.000 0.850
Nb 1b 0.129 0.500 0.794
Nb 1a 0.567 0.000 0.170
Nb 1a 0.511 0.000 0.062
Nb 1b 0.944 0.500 0.417
Nb 1b 0.887 0.500 0.310
Nb 1b 0.787 0.500 0.114
Pt 1a 0.359 0.000 0.748
Pt 1a 0.266 0.000 0.605
Pt 1b 0.338 0.500 0.215
Pt 1a 0.218 0.000 0.464
Pt 1a 0.114 0.000 0.266
Pt 1a 0.853 0.000 0.748
Pt 1a 0.803 0.000 0.606
Pt 1b 0.735 0.500 0.009
Pt 1b 0.838 0.500 0.215
Pt 1a 0.710 0.000 0.462
Pt 1a 0.661 0.000 0.362
Pt 1a 0.614 0.000 0.267
Sr has 11 to 13 neighbours at 3.06–3.85 Å (uncounted ones from 3.34, among them Nb); Nb has 12 to 14 neighbours at 2.70–3.76 Å (uncounted ones from 3.17); Pt has 8 to 12 neighbours at 2.70–3.34 Å (uncounted ones from 3.02).
Volume 18.52 Å³/atom. Energy +10.2 meV/atom.

S122, with 36 atoms in the cell that was calculated:
P1; a 5.164, b 10.324, c 13.362, α 104.2, β 100.3, γ 90.3
Sr 0.786 0.892 0.892
Sr 0.796 0.476 0.875
Sr 0.250 0.279 0.806
Sr 0.228 0.704 0.803
Nb 0.955 0.530 0.138
Nb 0.050 0.110 0.344
Nb 0.592 0.769 0.445
Nb 0.252 0.329 0.240
Nb 0.928 0.964 0.649
Nb 0.129 0.181 0.550
Nb 0.451 0.457 0.625
Nb 0.592 0.019 0.447
Nb 0.419 0.133 0.038
Nb 0.751 0.835 0.246
Nb 0.958 0.046 0.137
Nb 0.915 0.246 0.027
Nb 0.051 0.615 0.345
Nb 0.603 0.268 0.441
Nb 0.252 0.835 0.248
Nb 0.125 0.680 0.551
Nb 0.426 0.959 0.649
Nb 0.606 0.518 0.443
Nb 0.411 0.641 0.054
Nb 0.754 0.328 0.238
Pt 0.913 0.740 0.053
Pt 0.751 0.139 0.824
Pt 0.098 0.392 0.436
Pt 0.664 0.706 0.640
Pt 0.507 0.085 0.248
Pt 0.419 0.392 0.062
Pt 0.261 0.006 0.837
Pt 0.090 0.896 0.448
Pt 0.953 0.450 0.631
Pt 0.663 0.215 0.638
Pt 0.507 0.583 0.248
Pt 0.401 0.892 0.062
Sr has 7 to 9 neighbours at 2.90–3.64 Å (uncounted ones from 3.31); Nb has 11 to 14 neighbours at 2.56–3.66 Å (uncounted ones from 3.00); Pt has 7 to 12 neighbours at 2.57–3.58 Å (uncounted ones from 2.88).
Volume 18.85 Å³/atom. Energy +22.2 meV/atom.

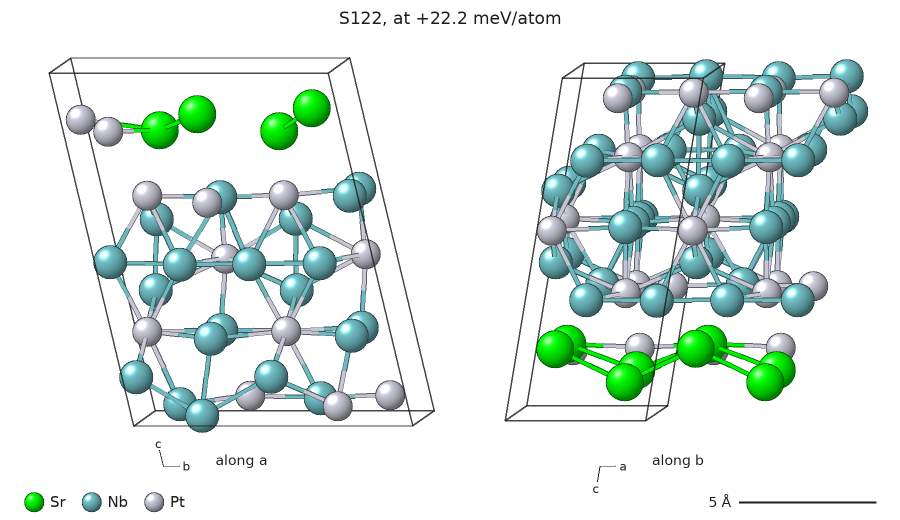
S122, at +22.2 meV/atom, seen along a (left) and along b (right), with its conventional cell outlined.

S153, with 36 atoms in the cell that was calculated:
C2; a 5.607, b 44.195, c 5.606, α 90.0, β 102.5, γ 90.0
Sr 2a 0.000 0.636 0.000
Sr 2a 0.500 0.697 0.000
Sr 2b 0.500 0.636 0.500
Sr 2b 0.000 0.695 0.500
Nb 4c 0.248 0.564 0.751
Nb 4c 0.772 0.762 0.728
Nb 2a 0.500 0.814 0.000
Nb 4c 0.773 0.864 0.727
Nb 2a 0.500 0.915 0.000
Nb 4c 0.770 0.966 0.730
Nb 2a 0.500 0.513 0.000
Nb 4c 0.255 0.565 0.255
Nb 2a 0.000 0.814 0.000
Nb 2a 0.000 0.915 0.000
Nb 2b 0.000 0.813 0.500
Nb 2b 0.000 0.915 0.500
Nb 2b 0.000 0.513 0.500
Nb 2b 0.500 0.814 0.500
Nb 2b 0.500 0.915 0.500
Pt 2a 0.000 0.517 0.000
Pt 2a 0.000 0.717 0.000
Pt 2a 0.500 0.610 0.000
Pt 4c 0.717 0.765 0.217
Pt 4c 0.720 0.865 0.220
Pt 4c 0.726 0.965 0.226
Pt 2b 0.500 0.514 0.500
Pt 2b 0.500 0.717 0.500
Pt 2b 0.000 0.610 0.500
Sr has 12 or 14 neighbours at 2.94–3.89 Å (uncounted ones from 3.59); Nb has 8 to 12 neighbours at 2.65–3.73 Å (uncounted ones from 3.03); Pt has 6 to 12 neighbours at 2.65–3.35 Å (uncounted ones from 3.03).
Volume 18.84 Å³/atom. Energy +26.7 meV/atom.

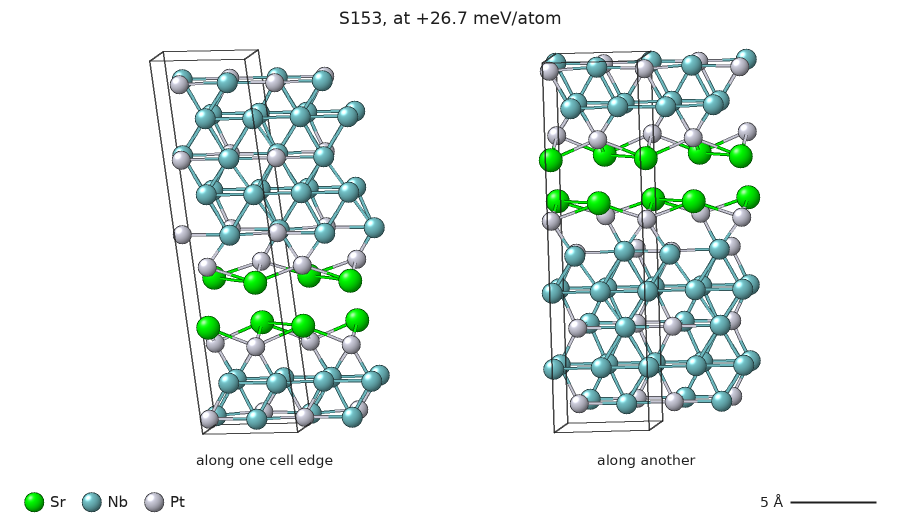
S153, at +26.7 meV/atom, seen along one cell edge (left) and along another (right), with its smallest cell outlined.

The lowest state's formation energy from the elements is -0.371 eV per atom. It lies at +144.1 meV/atom against the lowest mixture of the competing phases that were tried. At 0 K in this potential, SrNb5Pt3 is unstable against decomposition into Nb3Pt, NbPt and Sr3Pt2. In this potential, at 100, 200, 300, 450, 600, 750 and 900 K SrNb5Pt3 is unstable, and would split into Nb3Pt, NbPt and Sr3Pt2.
